# Optical properties: PoPtO3, polymorph S1 (part 2 of 2)

Calculated with VASP (r²SCAN+rVV10, r²SCAN and HSE06).

The nominal charges in PoPtO3 are Po +2, Pt +4 and O -2.



Every transition under 30 eV was moved up by the 0.653 eV that brings the gap to HSE06's, with its dipole kept, and ε₁ was found again. That takes the mean static permittivity from 9.19 to 8.09, with principal values from 6.90 to 8.94.

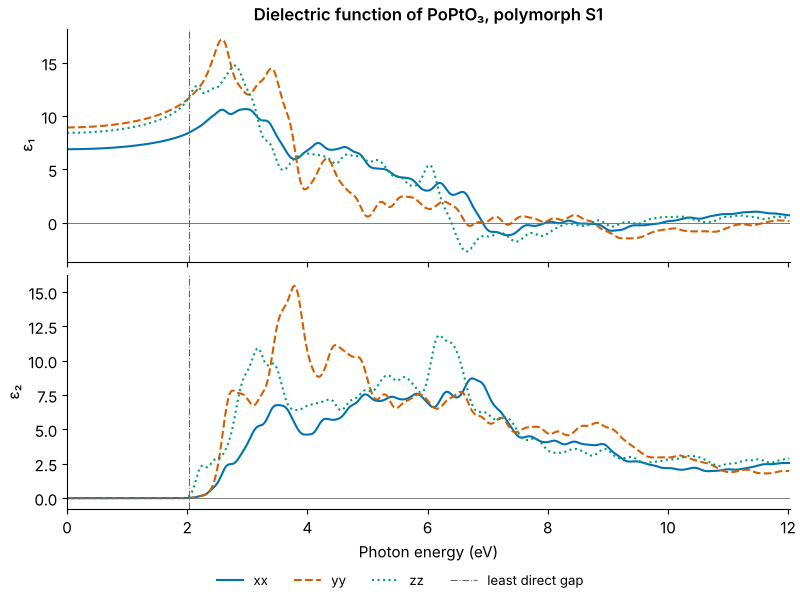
The real (top) and imaginary (bottom) diagonal parts of the dielectric tensor from independent transitions in r²SCAN+rVV10, moved up by 0.65 eV to HSE06's gap, smoothed by 0.05 eV.

The table gives the tensor that results, in the axes above, each value as a mean over 0.02 eV. The complex index is n + ik = √ε, the absorption coefficient is α = 4πk/λ, and the reflectance face on is |(√ε − 1)/(√ε + 1)|². In the table n, k and α are those of the mean of the tensor's diagonal, and R is the mean over its three principal polarisations.

| Energy (eV) | ε₁ xx | ε₁ yy | ε₁ zz | ε₁ xz | ε₂ xx | ε₂ yy | ε₂ zz | ε₂ xz | n | k | α (1/µm) | R (%) |
| --- | --- | --- | --- | --- | --- | --- | --- | --- | --- | --- | --- | --- |
| 0.0 | 6.90 | 8.94 | 8.44 | 0.00 | 0.00 | 0.00 | 0.00 | 0.00 | 2.845 | 0.000 | 0.00 | 22.9 |
| 0.5 | 6.96 | 9.05 | 8.54 | 0.00 | 0.00 | 0.00 | 0.00 | 0.00 | 2.860 | 0.000 | 0.00 | 23.1 |
| 1.0 | 7.16 | 9.39 | 8.87 | 0.00 | 0.00 | 0.00 | 0.00 | 0.00 | 2.911 | 0.000 | 0.00 | 23.8 |
| 1.1 | 7.22 | 9.49 | 8.97 | 0.00 | 0.00 | 0.00 | 0.00 | 0.00 | 2.926 | 0.000 | 0.00 | 24.0 |
| 1.2 | 7.29 | 9.61 | 9.09 | 0.00 | 0.00 | 0.00 | 0.00 | 0.00 | 2.943 | 0.000 | 0.00 | 24.2 |
| 1.3 | 7.36 | 9.74 | 9.23 | 0.00 | 0.00 | 0.00 | 0.00 | 0.00 | 2.963 | 0.000 | 0.00 | 24.4 |
| 1.4 | 7.45 | 9.90 | 9.39 | 0.00 | 0.00 | 0.00 | 0.00 | 0.00 | 2.986 | 0.000 | 0.00 | 24.7 |
| 1.5 | 7.55 | 10.08 | 9.57 | 0.00 | 0.00 | 0.00 | 0.00 | 0.00 | 3.011 | 0.000 | 0.00 | 25.0 |
| 1.6 | 7.67 | 10.28 | 9.79 | 0.00 | 0.00 | 0.00 | 0.00 | 0.00 | 3.041 | 0.000 | 0.00 | 25.4 |
| 1.7 | 7.80 | 10.52 | 10.06 | 0.00 | 0.00 | 0.00 | 0.00 | 0.00 | 3.076 | 0.000 | 0.00 | 25.8 |
| 1.8 | 7.95 | 10.80 | 10.39 | 0.00 | 0.00 | 0.00 | 0.00 | 0.00 | 3.117 | 0.000 | 0.00 | 26.3 |
| 1.9 | 8.14 | 11.13 | 10.82 | 0.00 | 0.00 | 0.00 | 0.00 | 0.00 | 3.167 | 0.000 | 0.00 | 26.9 |
| 2.0 | 8.37 | 11.54 | 11.47 | 0.00 | 0.00 | 0.00 | 0.00 | 0.00 | 3.234 | 0.000 | 0.00 | 27.7 |
| 2.1 | 8.67 | 12.08 | 12.66 | 0.00 | 0.03 | 0.03 | 0.47 | 0.00 | 3.337 | 0.026 | 0.56 | 28.8 |
| 2.2 | 9.00 | 12.70 | 12.87 | 0.00 | 0.14 | 0.15 | 2.41 | 0.00 | 3.397 | 0.133 | 2.96 | 29.6 |
| 2.3 | 9.42 | 13.52 | 11.83 | 0.00 | 0.21 | 0.19 | 2.15 | 0.00 | 3.407 | 0.125 | 2.92 | 29.8 |
| 2.4 | 9.93 | 14.90 | 12.78 | -0.01 | 0.64 | 0.59 | 2.59 | 0.00 | 3.545 | 0.179 | 4.36 | 31.3 |
| 2.5 | 10.35 | 16.65 | 12.50 | -0.01 | 0.98 | 1.89 | 2.83 | 0.00 | 3.638 | 0.261 | 6.61 | 32.3 |
| 2.6 | 10.74 | 17.56 | 13.46 | -0.01 | 2.06 | 5.07 | 3.17 | -0.01 | 3.759 | 0.457 | 12.03 | 33.8 |
| 2.7 | 10.10 | 15.41 | 14.21 | 0.00 | 2.52 | 7.95 | 4.08 | -0.01 | 3.697 | 0.656 | 17.96 | 33.9 |
| 2.8 | 10.39 | 13.29 | 15.02 | 0.01 | 2.50 | 7.69 | 6.11 | -0.01 | 3.667 | 0.741 | 21.02 | 34.1 |
| 2.9 | 10.66 | 12.64 | 13.86 | 0.01 | 3.23 | 7.66 | 8.44 | 0.01 | 3.629 | 0.888 | 26.09 | 34.5 |
| 3.0 | 10.70 | 11.92 | 12.37 | -0.01 | 3.90 | 7.29 | 9.19 | 0.00 | 3.547 | 0.958 | 29.12 | 34.3 |
| 3.1 | 10.46 | 12.31 | 11.58 | -0.01 | 4.91 | 6.52 | 10.35 | -0.01 | 3.536 | 1.027 | 32.25 | 34.6 |
| 3.2 | 9.60 | 13.26 | 8.86 | -0.01 | 5.32 | 7.38 | 11.22 | -0.02 | 3.451 | 1.155 | 37.47 | 35.0 |
| 3.3 | 9.66 | 13.61 | 7.64 | 0.01 | 5.40 | 7.80 | 9.47 | -0.02 | 3.397 | 1.112 | 37.20 | 34.3 |
| 3.4 | 9.21 | 14.84 | 7.41 | 0.01 | 6.59 | 9.89 | 9.92 | -0.01 | 3.477 | 1.266 | 43.61 | 35.9 |
| 3.5 | 7.97 | 13.43 | 5.56 | 0.01 | 6.79 | 12.92 | 9.54 | -0.01 | 3.335 | 1.462 | 51.85 | 36.0 |
| 3.6 | 7.20 | 11.11 | 4.73 | 0.02 | 6.78 | 13.78 | 7.73 | 0.01 | 3.149 | 1.497 | 54.62 | 34.6 |
| 3.7 | 6.14 | 9.83 | 5.53 | 0.00 | 6.26 | 14.58 | 6.48 | 0.01 | 3.063 | 1.487 | 55.76 | 33.3 |
| 3.8 | 5.90 | 6.59 | 6.07 | -0.01 | 5.33 | 15.98 | 6.42 | 0.01 | 2.942 | 1.571 | 60.50 | 33.2 |
| 3.9 | 6.32 | 3.09 | 6.51 | 0.00 | 4.60 | 13.35 | 6.44 | -0.01 | 2.740 | 1.483 | 58.64 | 32.4 |
| 4.0 | 6.80 | 3.19 | 6.49 | 0.00 | 4.66 | 10.50 | 6.76 | 0.00 | 2.705 | 1.350 | 54.74 | 31.2 |
| 4.1 | 7.24 | 3.95 | 6.42 | 0.00 | 4.61 | 9.20 | 6.85 | 0.00 | 2.731 | 1.261 | 52.40 | 30.3 |
| 4.2 | 7.60 | 5.15 | 6.35 | 0.00 | 5.45 | 8.68 | 6.94 | -0.01 | 2.815 | 1.247 | 53.10 | 30.5 |
| 4.3 | 6.97 | 6.16 | 6.23 | 0.00 | 5.85 | 9.46 | 7.07 | 0.00 | 2.856 | 1.306 | 56.93 | 31.1 |
| 4.4 | 6.82 | 5.70 | 5.81 | 0.00 | 5.66 | 11.01 | 7.30 | -0.01 | 2.843 | 1.405 | 62.67 | 32.0 |
| 4.5 | 6.90 | 4.12 | 5.41 | 0.01 | 5.74 | 11.15 | 6.51 | 0.00 | 2.739 | 1.424 | 64.94 | 31.8 |
| 4.6 | 7.16 | 3.48 | 6.39 | 0.00 | 5.99 | 10.75 | 6.39 | 0.00 | 2.761 | 1.396 | 65.08 | 32.0 |
| 4.7 | 6.95 | 2.82 | 6.40 | 0.00 | 6.72 | 10.39 | 7.12 | 0.00 | 2.748 | 1.470 | 70.00 | 32.9 |
| 4.8 | 6.57 | 2.53 | 6.21 | 0.00 | 6.82 | 10.26 | 7.21 | 0.00 | 2.709 | 1.494 | 72.71 | 33.0 |
| 4.9 | 6.42 | 1.29 | 6.31 | 0.00 | 7.45 | 10.25 | 7.71 | 0.00 | 2.679 | 1.581 | 78.53 | 34.3 |
| 5.0 | 5.40 | 0.38 | 5.66 | 0.01 | 7.58 | 8.59 | 7.89 | -0.01 | 2.520 | 1.592 | 80.69 | 33.9 |
| 5.1 | 5.10 | 1.03 | 5.83 | 0.01 | 7.11 | 7.21 | 7.70 | 0.00 | 2.483 | 1.478 | 76.38 | 31.8 |
| 5.2 | 5.08 | 2.11 | 5.93 | 0.01 | 7.05 | 7.22 | 8.43 | 0.00 | 2.561 | 1.477 | 77.86 | 31.6 |
| 5.3 | 5.05 | 1.69 | 5.22 | 0.00 | 7.17 | 7.74 | 8.97 | 0.01 | 2.539 | 1.568 | 84.22 | 32.8 |
| 5.4 | 4.66 | 1.36 | 4.38 | 0.00 | 7.45 | 6.78 | 8.87 | 0.00 | 2.440 | 1.578 | 86.35 | 32.3 |
| 5.5 | 4.28 | 2.33 | 4.38 | 0.00 | 7.24 | 6.46 | 8.41 | 0.00 | 2.438 | 1.511 | 84.22 | 30.9 |
| 5.6 | 4.25 | 2.49 | 4.15 | 0.00 | 7.17 | 7.03 | 8.95 | 0.01 | 2.465 | 1.565 | 88.82 | 31.8 |
| 5.7 | 4.19 | 2.44 | 3.46 | -0.01 | 7.28 | 7.15 | 8.57 | 0.00 | 2.422 | 1.582 | 91.42 | 31.9 |
| 5.8 | 3.83 | 2.27 | 3.39 | 0.00 | 7.67 | 7.50 | 8.09 | 0.00 | 2.402 | 1.614 | 94.91 | 32.3 |
| 5.9 | 3.10 | 1.67 | 4.06 | 0.00 | 7.42 | 7.59 | 7.48 | 0.00 | 2.345 | 1.599 | 95.62 | 32.0 |
| 6.0 | 2.98 | 1.27 | 5.56 | 0.01 | 6.95 | 7.13 | 8.47 | 0.01 | 2.394 | 1.570 | 95.47 | 32.2 |
| 6.1 | 3.27 | 1.34 | 5.14 | 0.00 | 6.45 | 6.55 | 11.13 | 0.01 | 2.442 | 1.647 | 101.80 | 32.8 |
| 6.2 | 3.91 | 1.91 | 2.53 | 0.00 | 7.05 | 6.49 | 12.07 | 0.01 | 2.425 | 1.760 | 110.63 | 34.0 |
| 6.3 | 3.29 | 2.03 | 1.23 | 0.00 | 7.88 | 7.06 | 11.37 | 0.00 | 2.369 | 1.851 | 118.22 | 35.5 |
| 6.4 | 2.50 | 1.63 | -0.04 | -0.01 | 7.50 | 7.31 | 11.40 | 0.00 | 2.259 | 1.934 | 125.43 | 36.6 |
| 6.5 | 2.74 | 1.35 | -1.58 | 0.00 | 7.26 | 7.68 | 10.59 | 0.00 | 2.166 | 1.964 | 129.36 | 37.5 |
| 6.6 | 3.02 | 0.22 | -2.70 | 0.00 | 7.78 | 7.77 | 9.08 | 0.00 | 2.048 | 2.003 | 134.01 | 39.3 |
| 6.7 | 2.19 | -0.45 | -2.68 | 0.00 | 8.83 | 6.65 | 7.20 | 0.00 | 1.904 | 1.985 | 134.81 | 39.9 |
| 6.8 | 1.04 | 0.03 | -1.73 | 0.00 | 8.58 | 5.98 | 6.27 | 0.00 | 1.834 | 1.893 | 130.48 | 37.5 |
| 6.9 | 0.21 | 0.03 | -1.18 | -0.01 | 8.52 | 6.00 | 6.30 | 0.00 | 1.821 | 1.905 | 133.20 | 37.3 |
| 7.0 | -0.82 | 0.05 | -1.33 | 0.00 | 7.65 | 5.44 | 6.18 | -0.01 | 1.697 | 1.892 | 134.25 | 37.3 |
| 7.1 | -0.84 | 0.60 | -1.19 | 0.00 | 6.72 | 5.42 | 5.71 | 0.00 | 1.658 | 1.795 | 129.18 | 35.6 |
| 7.2 | -0.93 | 0.48 | -0.84 | 0.00 | 6.40 | 5.93 | 5.73 | 0.00 | 1.675 | 1.798 | 131.23 | 35.7 |
| 7.3 | -1.21 | -0.27 | -1.12 | 0.00 | 5.76 | 5.65 | 5.95 | 0.00 | 1.578 | 1.833 | 135.62 | 37.0 |
| 7.4 | -1.15 | -0.04 | -1.63 | 0.00 | 5.12 | 4.81 | 5.63 | 0.00 | 1.471 | 1.762 | 132.19 | 36.1 |
| 7.5 | -0.81 | 0.51 | -1.85 | 0.00 | 4.44 | 4.78 | 4.82 | 0.00 | 1.418 | 1.651 | 125.52 | 34.4 |
| 7.6 | -0.24 | 0.65 | -1.35 | 0.00 | 4.40 | 5.10 | 4.23 | 0.00 | 1.461 | 1.565 | 120.58 | 32.1 |
| 7.7 | -0.22 | 0.47 | -0.92 | 0.00 | 4.55 | 5.18 | 4.24 | 0.00 | 1.490 | 1.562 | 121.91 | 31.5 |
| 7.8 | -0.34 | 0.39 | -1.04 | 0.00 | 4.31 | 5.21 | 4.41 | 0.00 | 1.471 | 1.580 | 124.88 | 32.0 |
| 7.9 | -0.13 | 0.07 | -1.31 | 0.00 | 4.08 | 5.11 | 3.98 | 0.00 | 1.407 | 1.561 | 125.00 | 32.2 |
| 8.0 | 0.08 | 0.13 | -1.03 | 0.00 | 4.04 | 4.62 | 3.43 | 0.00 | 1.372 | 1.469 | 119.10 | 30.2 |
| 8.1 | 0.09 | 0.54 | -0.61 | 0.00 | 4.25 | 4.75 | 3.29 | 0.00 | 1.432 | 1.430 | 117.40 | 28.7 |
| 8.2 | -0.11 | 0.22 | -0.34 | 0.00 | 4.01 | 4.89 | 3.29 | 0.00 | 1.412 | 1.439 | 119.57 | 28.6 |
| 8.3 | 0.17 | 0.32 | -0.10 | 0.00 | 3.88 | 4.54 | 3.36 | 0.00 | 1.425 | 1.378 | 115.94 | 26.8 |
| 8.4 | 0.20 | 0.71 | -0.07 | 0.00 | 4.12 | 4.62 | 3.60 | 0.00 | 1.483 | 1.386 | 118.04 | 26.9 |
| 8.5 | -0.10 | 0.71 | -0.26 | 0.00 | 4.08 | 5.14 | 3.56 | 0.00 | 1.480 | 1.440 | 124.02 | 28.4 |
| 8.6 | -0.05 | 0.29 | -0.31 | 0.00 | 3.89 | 5.30 | 3.37 | 0.00 | 1.443 | 1.452 | 126.52 | 28.7 |
| 8.7 | -0.12 | 0.19 | -0.19 | 0.00 | 3.90 | 5.23 | 3.09 | 0.00 | 1.419 | 1.434 | 126.47 | 28.3 |
| 8.8 | -0.10 | -0.11 | 0.25 | 0.00 | 3.82 | 5.56 | 3.13 | 0.00 | 1.445 | 1.441 | 128.56 | 27.9 |
| 8.9 | -0.25 | -0.67 | 0.20 | 0.00 | 3.99 | 5.34 | 3.58 | 0.00 | 1.427 | 1.508 | 136.02 | 29.7 |
| 9.0 | -0.75 | -0.82 | -0.28 | 0.00 | 3.76 | 5.11 | 3.56 | 0.00 | 1.337 | 1.550 | 141.39 | 31.8 |
| 9.1 | -0.73 | -1.16 | -0.39 | 0.00 | 3.27 | 5.02 | 3.09 | 0.00 | 1.246 | 1.521 | 140.30 | 31.9 |
| 9.2 | -0.72 | -1.50 | -0.09 | 0.00 | 3.02 | 4.52 | 2.84 | 0.00 | 1.178 | 1.469 | 137.00 | 31.1 |
| 9.3 | -0.50 | -1.44 | 0.09 | 0.00 | 2.65 | 4.14 | 2.94 | 0.00 | 1.159 | 1.400 | 132.00 | 29.6 |
| 9.4 | -0.24 | -1.48 | 0.00 | 0.00 | 2.67 | 3.81 | 3.03 | 0.00 | 1.151 | 1.377 | 131.22 | 29.0 |
| 9.5 | -0.23 | -1.41 | -0.14 | 0.00 | 2.68 | 3.50 | 2.78 | 0.00 | 1.106 | 1.350 | 129.96 | 28.9 |
| 9.6 | -0.25 | -1.29 | 0.12 | 0.00 | 2.57 | 3.15 | 2.50 | 0.00 | 1.074 | 1.275 | 124.09 | 27.4 |
| 9.7 | -0.16 | -0.97 | 0.37 | 0.00 | 2.41 | 2.96 | 2.61 | 0.00 | 1.100 | 1.208 | 118.80 | 25.2 |
| 9.8 | -0.11 | -0.78 | 0.42 | 0.00 | 2.37 | 2.97 | 2.65 | 0.00 | 1.121 | 1.187 | 117.92 | 24.3 |
| 9.9 | 0.00 | -0.66 | 0.54 | 0.00 | 2.18 | 2.96 | 2.71 | 0.00 | 1.135 | 1.153 | 115.73 | 23.2 |
| 10.0 | 0.16 | -0.62 | 0.54 | 0.00 | 2.20 | 2.97 | 2.82 | 0.00 | 1.160 | 1.148 | 116.33 | 22.7 |
| 10.1 | 0.17 | -0.49 | 0.53 | 0.00 | 2.15 | 2.99 | 2.82 | 0.00 | 1.168 | 1.137 | 116.38 | 22.2 |
| 10.2 | 0.31 | -0.65 | 0.60 | 0.00 | 2.05 | 3.16 | 2.89 | 0.00 | 1.181 | 1.143 | 118.17 | 22.2 |
| 10.3 | 0.47 | -0.80 | 0.53 | 0.00 | 2.09 | 2.96 | 3.06 | 0.00 | 1.178 | 1.148 | 119.84 | 22.6 |
| 10.4 | 0.50 | -0.80 | 0.33 | 0.00 | 2.22 | 2.84 | 3.08 | 0.00 | 1.168 | 1.163 | 122.59 | 23.2 |
| 10.5 | 0.35 | -0.82 | 0.20 | 0.00 | 2.19 | 2.69 | 3.01 | 0.00 | 1.128 | 1.166 | 124.07 | 23.7 |
| 10.6 | 0.43 | -0.79 | 0.03 | 0.00 | 1.96 | 2.59 | 2.85 | 0.00 | 1.086 | 1.136 | 122.00 | 23.1 |
| 10.7 | 0.62 | -0.82 | 0.06 | 0.00 | 1.97 | 2.48 | 2.60 | 0.00 | 1.073 | 1.095 | 118.73 | 22.3 |
| 10.8 | 0.70 | -0.87 | 0.18 | 0.00 | 1.98 | 2.25 | 2.35 | 0.00 | 1.048 | 1.047 | 114.56 | 21.7 |
| 10.9 | 0.82 | -0.69 | 0.54 | 0.00 | 2.04 | 1.99 | 2.34 | 0.00 | 1.086 | 0.978 | 108.02 | 19.9 |
| 11.0 | 0.80 | -0.47 | 0.55 | 0.00 | 2.12 | 1.88 | 2.54 | 0.00 | 1.116 | 0.976 | 108.82 | 19.3 |
| 11.1 | 0.83 | -0.24 | 0.61 | 0.00 | 2.06 | 1.90 | 2.50 | 0.00 | 1.139 | 0.945 | 106.33 | 17.7 |
| 11.2 | 0.95 | -0.13 | 0.71 | 0.00 | 2.09 | 2.00 | 2.65 | 0.00 | 1.186 | 0.947 | 107.52 | 17.3 |
| 11.3 | 1.00 | -0.17 | 0.59 | 0.00 | 2.19 | 2.11 | 2.78 | 0.00 | 1.199 | 0.983 | 112.62 | 18.2 |
| 11.4 | 1.02 | -0.28 | 0.56 | 0.00 | 2.25 | 1.97 | 2.73 | 0.00 | 1.181 | 0.981 | 113.30 | 18.6 |
| 11.5 | 1.05 | -0.13 | 0.49 | 0.00 | 2.38 | 1.80 | 2.87 | 0.00 | 1.196 | 0.981 | 114.38 | 18.4 |
| 11.6 | 0.95 | 0.00 | 0.30 | 0.00 | 2.48 | 1.81 | 2.70 | 0.00 | 1.181 | 0.988 | 116.13 | 18.3 |
| 11.7 | 0.87 | 0.12 | 0.45 | 0.00 | 2.46 | 1.79 | 2.54 | 0.00 | 1.182 | 0.958 | 113.55 | 17.2 |
| 11.8 | 0.88 | 0.23 | 0.61 | 0.00 | 2.51 | 1.88 | 2.69 | 0.00 | 1.225 | 0.964 | 115.24 | 17.0 |
| 11.9 | 0.78 | 0.21 | 0.53 | 0.00 | 2.55 | 1.99 | 2.80 | 0.00 | 1.227 | 0.999 | 120.44 | 17.9 |
| 12.0 | 0.70 | 0.15 | 0.47 | 0.00 | 2.56 | 1.97 | 2.89 | 0.00 | 1.215 | 1.017 | 123.73 | 18.4 |
| 12.5 | 0.47 | 0.33 | 0.03 | 0.00 | 2.33 | 1.76 | 2.24 | 0.00 | 1.096 | 0.962 | 121.88 | 17.6 |
| 13.0 | 0.47 | 0.34 | 0.26 | 0.00 | 2.01 | 2.17 | 2.28 | 0.00 | 1.127 | 0.955 | 125.83 | 17.1 |
| 13.5 | 0.46 | 0.72 | -0.13 | 0.00 | 2.05 | 2.09 | 2.01 | 0.00 | 1.101 | 0.930 | 127.22 | 17.1 |
| 14.0 | 0.65 | 0.34 | 0.25 | 0.00 | 1.72 | 1.95 | 1.95 | 0.00 | 1.080 | 0.868 | 123.11 | 15.0 |
| 14.5 | 0.78 | 0.19 | 0.52 | 0.00 | 1.82 | 1.99 | 2.02 | 0.00 | 1.118 | 0.868 | 127.53 | 14.8 |
| 15.0 | 0.80 | 0.44 | 0.31 | 0.00 | 1.75 | 1.69 | 1.96 | 0.00 | 1.093 | 0.824 | 125.24 | 13.7 |
| 15.5 | 0.99 | 0.52 | 0.20 | 0.00 | 2.00 | 1.82 | 1.78 | 0.00 | 1.124 | 0.832 | 130.68 | 14.1 |
| 16.0 | 0.71 | 0.55 | 0.38 | 0.00 | 2.08 | 1.66 | 1.69 | 0.00 | 1.104 | 0.821 | 133.07 | 13.5 |
| 16.5 | 0.57 | 0.49 | 0.40 | 0.00 | 2.16 | 2.12 | 1.85 | 0.00 | 1.136 | 0.899 | 150.35 | 15.4 |
| 17.0 | 0.51 | 0.51 | 0.37 | 0.00 | 2.04 | 2.01 | 2.10 | 0.00 | 1.132 | 0.904 | 155.77 | 15.6 |
| 17.5 | 0.57 | 0.35 | 0.22 | 0.00 | 2.15 | 2.19 | 2.01 | 0.00 | 1.126 | 0.941 | 166.91 | 16.8 |
| 18.0 | -0.15 | 0.01 | 0.12 | 0.00 | 2.18 | 1.87 | 1.87 | 0.00 | 0.992 | 0.996 | 181.63 | 19.9 |
| 18.5 | -0.07 | 0.20 | -0.13 | 0.00 | 1.76 | 1.96 | 1.94 | 0.00 | 0.971 | 0.971 | 182.14 | 19.7 |
| 19.0 | -0.21 | -0.14 | -0.23 | 0.00 | 1.86 | 1.77 | 1.59 | 0.00 | 0.883 | 0.986 | 189.84 | 21.9 |
| 19.5 | -0.28 | -0.25 | -0.18 | 0.00 | 1.48 | 1.42 | 1.49 | 0.00 | 0.789 | 0.927 | 183.22 | 22.3 |
| 20.0 | -0.03 | -0.20 | -0.15 | 0.00 | 1.21 | 1.45 | 1.29 | 0.00 | 0.775 | 0.852 | 172.76 | 20.0 |
| 20.5 | 0.05 | -0.20 | -0.13 | 0.00 | 1.19 | 1.36 | 1.19 | 0.00 | 0.761 | 0.819 | 170.21 | 19.3 |
| 21.0 | -0.03 | -0.32 | -0.14 | 0.00 | 1.29 | 1.12 | 1.17 | 0.00 | 0.723 | 0.826 | 175.87 | 21.1 |
| 21.5 | -0.11 | -0.20 | -0.12 | 0.00 | 1.09 | 1.10 | 1.05 | 0.00 | 0.688 | 0.785 | 171.13 | 20.6 |
| 22.0 | -0.11 | -0.16 | -0.13 | 0.00 | 0.99 | 0.97 | 0.99 | 0.00 | 0.655 | 0.751 | 167.45 | 20.7 |
| 22.5 | -0.01 | -0.23 | -0.10 | 0.00 | 0.94 | 0.80 | 0.88 | 0.00 | 0.619 | 0.705 | 160.66 | 20.9 |
| 23.0 | -0.03 | -0.11 | -0.08 | 0.00 | 0.88 | 0.76 | 0.87 | 0.00 | 0.620 | 0.676 | 157.65 | 19.6 |
| 23.5 | 0.07 | -0.01 | -0.06 | 0.00 | 0.73 | 0.66 | 0.83 | 0.00 | 0.607 | 0.610 | 145.32 | 17.9 |
| 24.0 | 0.12 | 0.11 | 0.04 | 0.00 | 0.81 | 0.71 | 0.71 | 0.00 | 0.647 | 0.574 | 139.69 | 15.0 |
| 24.5 | 0.09 | 0.10 | 0.06 | 0.00 | 0.85 | 0.85 | 0.75 | 0.00 | 0.673 | 0.607 | 150.76 | 15.0 |
| 25.0 | 0.03 | 0.00 | 0.01 | 0.00 | 0.77 | 0.74 | 0.69 | 0.00 | 0.610 | 0.600 | 152.03 | 17.4 |

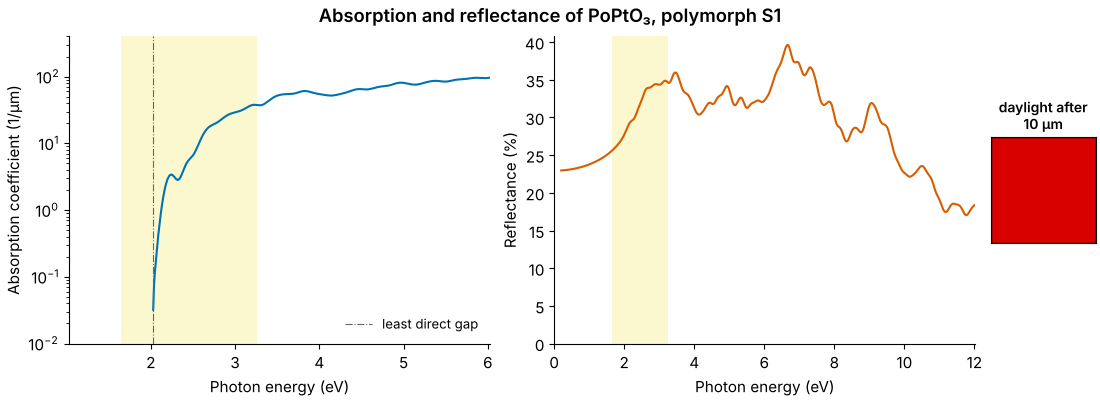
The absorption coefficient of the mean permittivity (left), and the reflectance face on as a mean over polarisations, smoothed by 0.05 eV (middle), moved up by 0.65 eV to HSE06's gap. Yellow marks the visible range. The square is the colour of daylight after 10 µm of the crystal, with no loss to reflection.

Daylight that has passed 10 µm of the crystal has the CIELAB coordinates L* 41, a* 84, b* 70, which is red. With no shift it has L* 0, a* 0, b* 0, which is black. Daylight and the eye are the CIE's standards, D65 and the observer of 1931.

These are the most prominent peaks of the mean ε₂ between bands below 12 eV, after smoothing by 0.1 eV. The shares are those of the transitions within 0.25 eV of each, by the shells on which they start and end.

| Energy (eV) | ε₂ | Largest shares |
| --- | --- | --- |
| 3.56 | 9.39 | Pt d → Po p 19%, Pt d → Pt d 14% and Pt d → O p 13% |
| 6.34 | 8.67 | O p → Po p 17%, O p → Pt d 14% and O p → O p 13% |

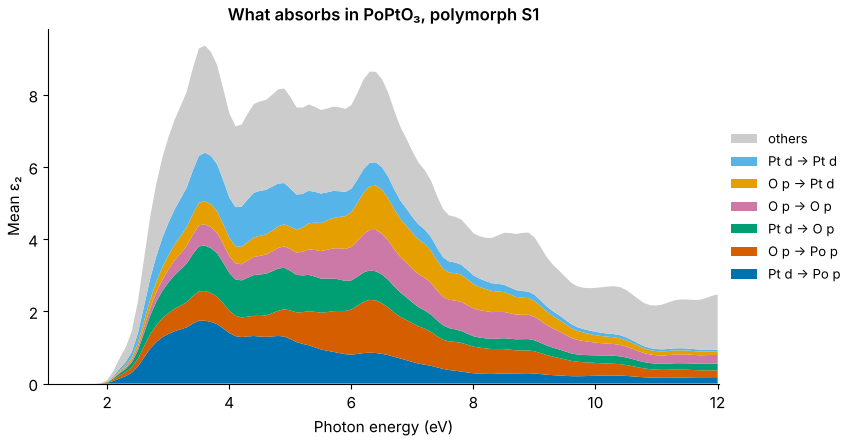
The mean ε₂, moved up by 0.65 eV to HSE06's gap, smoothed by 0.1 eV and split by the shells on which its transitions start and end. The shares are those at the coarser mesh's points, by the states' weights in the atoms' spheres.

### Energy loss and films

A fast electron loses energy in proportion to −Im(1/ε), which peaks at a plasmon, where ε₁ passes through zero. A peak at which ε₁ stays far from zero comes from transitions between bands, and the main plasmon can lie above the range shown. Local fields, which are left out, move such peaks, and transitions above 30 eV count here only by their static part. The curve is highest near the end of its range, and isn't reliable there, since local fields can damp such a rise strongly and the calculated bands are running out.

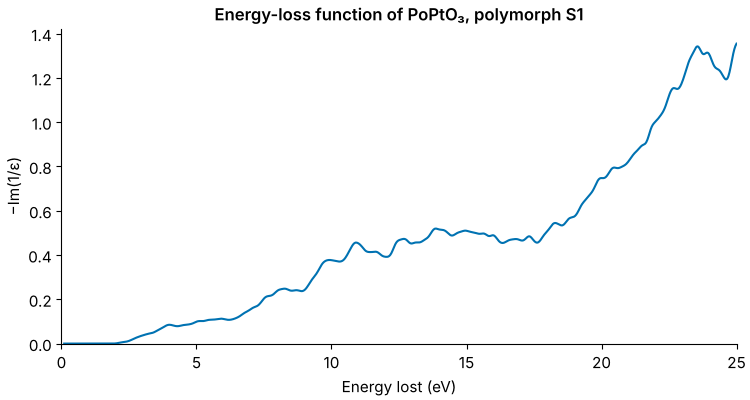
The loss function of the mean permittivity, as fast electrons would see it at small angles, moved up by 0.65 eV to HSE06's gap, smoothed by 0.1 eV.

| Peak (eV) | −Im(1/ε) | ε₁ there | ε₂ there |
| --- | --- | --- | --- |
| 23.56 | 1.34 | 0.02 | 0.73 |

A free-standing film of thickness d passes the share |(1 − r²) e^(iδ) / (1 − r² e^(2iδ))|² of the light, with r = (√ε − 1)/(√ε + 1) and δ = 2π √ε d/λ. The table gives it in %, for the mean permittivity.

| Wavelength (nm) | 50 nm | 200 nm | 1000 nm |
| --- | --- | --- | --- |
| 193 | 0.1 | 0.0 | 0.0 |
| 248 | 1.1 | 0.0 | 0.0 |
| 355 | 3.9 | 0.0 | 0.0 |
| 405 | 11.4 | 0.1 | 0.0 |
| 486 | 29.9 | 8.6 | 0.0 |
| 589 | 30.6 | 38.9 | 21.8 |
| 656 | 33.1 | 90.7 | 37.5 |
| 1064 | 50.5 | 85.2 | 37.3 |
| 1550 | 67.1 | 54.6 | 51.6 |
| 2500 | 83.7 | 39.2 | 50.6 |

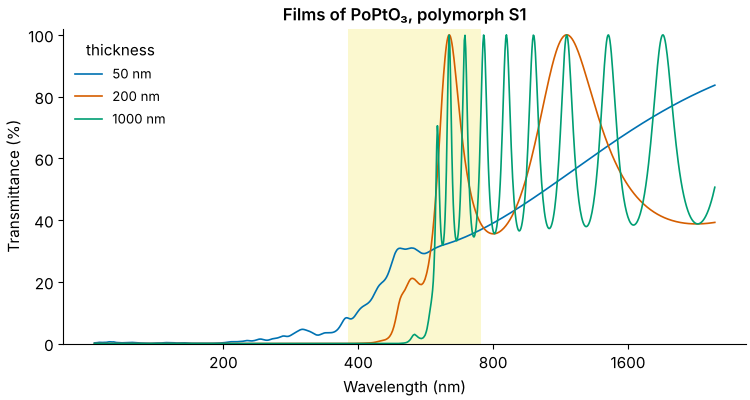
The transmittance of free-standing films of fine grains, with their interference fringes, moved up by 0.65 eV to HSE06's gap. Yellow marks the visible range.

### Refractive index

Under the gap the principal indices are the roots of the tensor's eigenvalues, and the birefringence is the greatest less the least. The lattice's part, which lowers the index in the infrared, is left out.

| Wavelength (nm) | Least | Middle | Greatest | Mean | Birefringence |
| --- | --- | --- | --- | --- | --- |
| 656 | 2.849 | 3.281 | 3.331 | 3.154 | 0.482 |
| 1064 | 2.695 | 3.008 | 3.093 | 2.932 | 0.398 |
| 1550 | 2.657 | 2.950 | 3.036 | 2.881 | 0.379 |
| 2500 | 2.638 | 2.922 | 3.007 | 2.856 | 0.369 |
| 5000 | 2.630 | 2.909 | 2.995 | 2.844 | 0.365 |

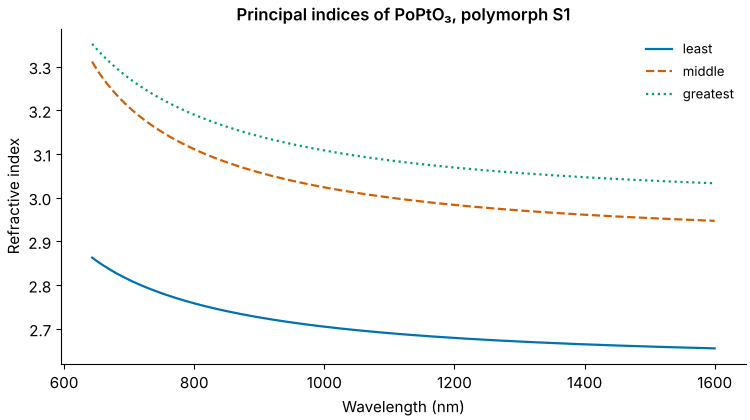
The three principal refractive indices where the crystal doesn't absorb by direct transitions, moved up by 0.65 eV to HSE06's gap. The lattice's part is left out.

Up to 1.52 eV the mean permittivity fits Sellmeier's form n² = 4.4287 + 3.6654 λ²/(λ² − 0.14335), with λ in µm, and misses by 4.2e-04 as a root mean square. From it come the group index, n − λ dn/dλ, and the dispersion of the group velocity, λ³/(2πc²) d²n/dλ². The lattice's part, which turns the dispersion negative in the infrared, is left out.

| Wavelength (nm) | Index | Group index | Dispersion (fs²/mm) |
| --- | --- | --- | --- |
| 1064 | 2.937 | 3.144 | 1370 |
| 1550 | 2.886 | 2.971 | 759 |
| 2500 | 2.860 | 2.891 | 420 |

### Excitons

The gap is indirect, so this is the exciton between the two band edges, and not the one that light makes directly. The band structure's run gave the edges' curvatures along x, y and z, as inverse masses in units of the free electron's: 1.669, 2.005, 4.808 for holes and 1.315, 2.394, 1.076 for electrons. Their means are 2.827 and 1.595, so the reduced mass is μ = 1/(2.827 + 1.595) = 0.226. With the electronic permittivity ε = 8.09, the hydrogen model binds an exciton by 13.606 eV × μ/ε² = 47 meV, at a radius of 0.529 Å × ε/μ = 18.9 Å. The model leaves out the masses' anisotropy, and the lattice's own screening, which would lower the binding. kT at 300 K is 25.9 meV.

### As a solar absorber

A film of thickness d with a mirror behind it absorbs the share 1 − exp(−2αd) of each energy in the standard spectrum AM1.5G (ASTM G173, 1000 W/m²), which gives its short-circuit current J. Its dark current is taken as the emission of a perfect absorber with its gap of 1.9642 eV, without spin–orbit coupling, at 300 K: J₀ = 2πq (kT)³ (x² + 2x + 2) exp(−x)/(h³c²) = 1.63e-27 mA/cm², with q the electron's charge and x the gap over kT. So a weak edge lowers the current, and isn't allowed to raise the open-circuit voltage, V = kT ln(J/J₀ + 1)/q. The efficiency is the greatest power on the diode's curve, J × V × the fill factor, over the sunlight's. All the sunlight above the gap would give 15.4 mA/cm² and 23.6%, which is Shockley and Queisser's limit. Defects, reflection and transport are left out.

| Thickness (nm) | J (mA/cm²) | Share of the light above the gap (%) | V (V) | Fill factor | Efficiency (%) |
| --- | --- | --- | --- | --- | --- |
| 50 | 6.94 | 45 | 1.645 | 0.920 | 10.5 |
| 100 | 8.84 | 57 | 1.651 | 0.920 | 13.4 |
| 200 | 10.56 | 69 | 1.655 | 0.920 | 16.1 |
| 500 | 12.19 | 79 | 1.659 | 0.921 | 18.6 |
| 1000 | 12.83 | 83 | 1.661 | 0.921 | 19.6 |
| 2000 | 13.25 | 86 | 1.661 | 0.921 | 20.3 |
| 5000 | 13.65 | 89 | 1.662 | 0.921 | 20.9 |

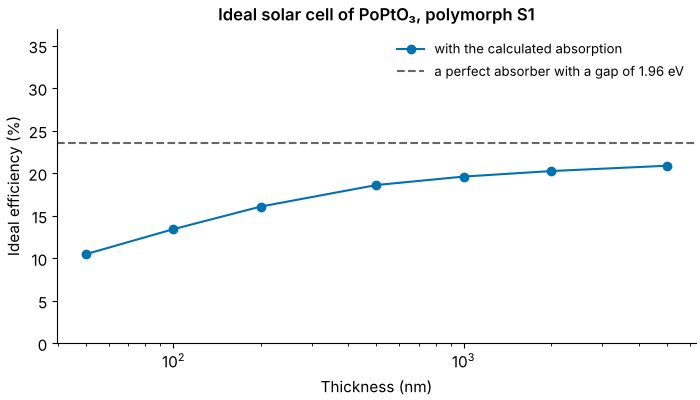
An ideal solar cell's efficiency against the film's thickness, with two passes of the light and a perfect absorber's dark current.

### Error bars

Each value was found again from the coarser mesh's spectrum, and with the gap raised by its own error bar. Its error bar is the root of the sum of the two changes' squares. That covers the sampling of the Brillouin zone alone. The last column has each value with r²SCAN+rVV10's own gap, and so shows how much it hangs on the functional. Neither covers excitons, local fields or the lattice's motion.

|  | Finer mesh | Coarser mesh | Gap raised by its error bar | ± | With no shift |
| --- | --- | --- | --- | --- | --- |
| Mean electronic permittivity after the shift | 8.094 | 8.081 | 8.086 | 0.015 | 9.192 |
| Least principal permittivity | 6.900 | 6.901 | 6.894 | 0.006 | 7.716 |
| Greatest principal permittivity | 8.943 | 8.928 | 8.934 | 0.018 | 10.219 |
| Mean index at 1064 nm | 2.9319 | 2.9289 | 2.9301 | 0.0035 | 3.2086 |
| Birefringence at 1064 nm without local fields | 0.3980 | 0.3947 | 0.3975 | 0.0034 | 0.4894 |
| Energy at which absorption first reaches 1 per µm (eV) | 2.124 | 2.220 | 2.129 | 0.096 | 1.491 |
| Absorption 0.5 eV above the least direct gap (1/µm) | 7.58 | 7.89 | 7.57 | 0.32 | 5.50 |
| Absorption 1 eV above the least direct gap (1/µm) | 29.76 | 29.89 | 29.81 | 0.15 | 23.00 |
| Ideal solar efficiency of a 500 nm film (%) | 18.62 | 16.07 | 18.51 | 2.55 | 27.27 |
| Ideal solar efficiency of a 2 µm film (%) | 20.26 | 17.30 | 20.14 | 2.96 | 29.84 |
| Solar limit of a perfect absorber with the same gap (%) | 23.60 | 23.60 | 23.48 | 0.11 | 33.29 |
| Reflectance at 589 nm (%) | 28.87 | 28.40 | 28.79 | 0.48 | 34.41 |

The error bar of HSE06's gaps is the 0.0055 eV between its two meshes, and covers the mesh alone.

### Limits

The least gap is 0.06 eV under the least direct one, and absorption between the two, which needs a phonon, is left out.

HSE06's own direct gap is as low as 1.98 eV at its few points, so the single shift's 2.03 eV is too high.

The shift rests on HSE06. Another hybrid can give another gap, which the error bars don't cover.

Local fields differ between the axes, so they can change the birefringence by far more than its error bar here. A self-consistent response to a field includes them, and this spectrum doesn't.

Gaussians at a few k-points give the absorption just above the edge as separate bumps, and what they spill under the least direct gap is cut from ε₂ but kept in ε₁. So the onset and any thin film's efficiency are rough.

```

mean index at 1064 nm: 2.967, not 2.932 (1% more)
local fields are still left out, and the other values, tables and pictures keep the first bands
wall time: 270 s on 16 CPU cores (Intel(R) Xeon(R) Processor)
```

Further known sources of error: the limited number of empty bands.
